# Infrared spectrum and reflectivity: Mg3Ga2B4O12, polymorph F2

The nominal charges in Mg3Ga2B4O12 are Mg +2, Ga +3, B +3 and O -2.

The state of this polymorph that was run is F2-1.

## The lines

A vibration absorbs infrared light if it moves charge. Its dipole p is the sum over the atoms of the Born charge times the mass-weighted eigenvector over the root of the mass. The modes are from r²SCAN+rVV10 and the Born charges from r²SCAN, both in our DFT code. A line's strength, averaged over directions, is 974.88 |p|² in km/mol of cells, with p in e/√amu. For the strongest, at 1215 cm⁻¹ (A), that is 974.88 × 4.83944 = 4717.9 km/mol, or 1572.6 for each of the cell's 3 formula units.

| cm⁻¹ | µm | Symmetry | Strength (km/mol per formula unit) | Share of all (%) | Share along x, y, z (%) | Kinetic energy and motion |
| --- | --- | --- | --- | --- | --- | --- |
| 127.3 | 78.6 | A | 12.0 | 0.1 | 97 2 0 | O 43%, Ga 25%, Mg 23% |
| 127.7 | 78.3 | A | 11.8 | 0.1 | 3 97 0 | O 43%, Ga 25%, Mg 23% |
| 141.6 | 70.6 | A | 0.367 | 0.0 | 0 96 4 | Ga 60%, O 28% |
| 144.0 | 69.5 | A | 0.399 | 0.0 | 90 6 3 | Ga 58%, O 29% |
| 160.5 | 62.3 | A | 3.13 | 0.0 | 40 26 34 | Ga 81% |
| 161.6 | 61.9 | A | 3.10 | 0.0 | 6 4 90 | Ga 82% |
| 165.0 | 60.6 | A | 3.37 | 0.0 | 4 56 39 | Ga 72% |
| 167.5 | 59.7 | A | 9.74 | 0.1 | 14 0 86 | Ga 69%, O 20% |
| 171.2 | 58.4 | A | 2.38 | 0.0 | 0 64 36 | Ga 69%, O 16% |
| 173.0 | 57.8 | A | 2.05 | 0.0 | 40 0 60 | Ga 67%, O 17% |
| 176.6 | 56.6 | A | 7.29 | 0.0 | 51 1 48 | Ga 64%, O 20% |
| 182.3 | 54.9 | A | 11.5 | 0.1 | 0 0 100 | Ga 55%, Mg 22%, O 21% |
| 186.2 | 53.7 | A | 2.98 | 0.0 | 17 5 77 | Mg 54%, O 28% |
| 186.8 | 53.5 | A | 1.02 | 0.0 | 92 1 7 | Mg 53%, O 30% |
| 188.9 | 52.9 | A | 21.6 | 0.1 | 0 1 99 | Mg 39%, Ga 30%, O 28% |
| 203.8 | 49.1 | A | 4.00 | 0.0 | 37 62 1 | O 43%, Mg 30%, Ga 22% |
| 208.0 | 48.1 | A | 3.56 | 0.0 | 98 1 1 | O 41%, Mg 29%, Ga 25% |
| 209.8 | 47.7 | A | 9.85 | 0.1 | 7 59 34 | O 45%, Ga 36% |
| 213.3 | 46.9 | A | 25.7 | 0.2 | 9 7 83 | Ga 51%, O 32% |
| 218.8 | 45.7 | A | 13.1 | 0.1 | 0 16 84 | Ga 47%, O 35% |
| 223.3 | 44.8 | A | 2.17 | 0.0 | 40 42 19 | Ga 55%, O 26% |
| 226.7 | 44.1 | A | 7.71 | 0.0 | 52 8 40 | O 56%, Mg 25% |
| 229.4 | 43.6 | A | 76.2 | 0.5 | 1 6 93 | O 45%, Mg 36% |
| 232.3 | 43.0 | A | 0.570 | 0.0 | 6 94 0 | O 55%, Mg 34% |
| 232.6 | 43.0 | A | 14.1 | 0.1 | 3 21 77 | O 47%, Mg 25%, Ga 21% |
| 235.1 | 42.5 | A | 13.6 | 0.1 | 9 19 71 | O 41%, Mg 33%, Ga 21% |
| 237.7 | 42.1 | A | 2.30 | 0.0 | 43 48 9 | O 40%, Ga 38% |
| 240.8 | 41.5 | A | 6.97 | 0.0 | 64 35 1 | O 62%, Mg 16% |
| 245.4 | 40.7 | A | 14.5 | 0.1 | 16 82 2 | O 39%, Ga 32%, Mg 23% |
| 247.5 | 40.4 | A | 51.4 | 0.3 | 32 20 47 | O 46%, Ga 25%, Mg 21% |
| 250.9 | 39.8 | A | 13.0 | 0.1 | 76 1 23 | O 43%, Mg 32%, Ga 18% |
| 252.8 | 39.6 | A | 185 | 1.1 | 0 8 91 | O 49%, Ga 23%, Mg 21% |
| 256.6 | 39.0 | A | 45.4 | 0.3 | 1 62 37 | O 63%, Mg 16% |
| 257.8 | 38.8 | A | 111 | 0.7 | 47 0 53 | O 63%, Mg 15% |
| 259.2 | 38.6 | A | 215 | 1.3 | 2 30 68 | O 62%, Ga 17% |
| 263.7 | 37.9 | A | 175 | 1.1 | 87 1 12 | O 57%, Ga 24% |
| 265.1 | 37.7 | A | 104 | 0.6 | 3 68 29 | O 52%, Mg 21%, Ga 20% |
| 272.9 | 36.6 | A | 40.4 | 0.2 | 0 91 9 | O 45%, Mg 36% |
| 273.2 | 36.6 | A | 362 | 2.2 | 7 0 93 | O 49%, Mg 35% |
| 278.2 | 36.0 | A | 26.1 | 0.2 | 67 23 10 | O 51%, Mg 34% |
| 279.2 | 35.8 | A | 44.2 | 0.3 | 30 33 37 | O 51%, Mg 28% |
| 283.1 | 35.3 | A | 24.4 | 0.1 | 70 1 29 | O 46%, Mg 36% |
| 288.7 | 34.6 | A | 43.5 | 0.3 | 4 28 68 | O 46%, Mg 35% |
| 290.5 | 34.4 | A | 11.9 | 0.1 | 6 14 80 | O 49%, Mg 35% |
| 293.8 | 34.0 | A | 111 | 0.7 | 19 76 5 | O 61%, Mg 22% |
| 299.6 | 33.4 | A | 46.5 | 0.3 | 48 52 0 | O 66%, Mg 19% |
| 301.4 | 33.2 | A | 28.4 | 0.2 | 41 52 8 | O 65%, Mg 22% |
| 302.9 | 33.0 | A | 9.96 | 0.1 | 45 40 15 | O 67%, Mg 20% |
| 304.6 | 32.8 | A | 30.9 | 0.2 | 84 11 5 | O 54%, Mg 32% |
| 305.4 | 32.7 | A | 2.88 | 0.0 | 19 21 60 | O 60%, Mg 29% |
| 307.3 | 32.5 | A | 2.42 | 0.0 | 98 2 0 | O 52%, Mg 36% |
| 309.1 | 32.3 | A | 30.4 | 0.2 | 56 44 0 | O 62%, Mg 25% |
| 318.7 | 31.4 | A | 14.7 | 0.1 | 61 38 1 | O 74%, Mg 17% |
| 319.9 | 31.3 | A | 32.8 | 0.2 | 4 96 0 | O 68%, Mg 25% |
| 324.6 | 30.8 | A | 15.7 | 0.1 | 79 20 1 | O 73% |
| 324.7 | 30.8 | A | 20.3 | 0.1 | 34 65 1 | O 68% |
| 330.0 | 30.3 | A | 38.9 | 0.2 | 32 62 6 | O 76%, Mg 15% |
| 333.2 | 30.0 | A | 3.36 | 0.0 | 47 50 3 | O 72% |
| 333.7 | 30.0 | A | 2.35 | 0.0 | 1 85 15 | O 74%, Mg 16% |
| 336.3 | 29.7 | A | 22.1 | 0.1 | 77 18 5 | O 72%, Mg 18% |
| 336.9 | 29.7 | A | 37.2 | 0.2 | 77 5 18 | O 73% |
| 338.4 | 29.6 | A | 30.8 | 0.2 | 1 97 1 | O 77%, Mg 15% |
| 340.6 | 29.4 | A | 1.46 | 0.0 | 28 60 12 | O 82%; shifts BO₃ groups |
| 341.9 | 29.2 | A | 45.5 | 0.3 | 53 37 10 | O 68%, Mg 21% |
| 346.3 | 28.9 | A | 11.2 | 0.1 | 5 59 37 | O 73% |
| 352.9 | 28.3 | A | 16.6 | 0.1 | 22 2 75 | O 67%, Mg 16% |
| 354.7 | 28.2 | A | 12.4 | 0.1 | 31 0 68 | O 69%, Mg 19% |
| 360.7 | 27.7 | A | 8.75 | 0.1 | 31 50 19 | O 77% |
| 361.5 | 27.7 | A | 9.35 | 0.1 | 55 45 0 | O 79% |
| 364.6 | 27.4 | A | 17.2 | 0.1 | 15 83 3 | O 76%, Mg 16% |
| 366.4 | 27.3 | A | 18.6 | 0.1 | 27 61 11 | O 72%, Mg 15% |
| 367.9 | 27.2 | A | 27.1 | 0.2 | 43 21 36 | O 69%, Mg 19% |
| 369.9 | 27.0 | A | 24.5 | 0.1 | 69 23 8 | O 70%, Mg 17% |
| 371.6 | 26.9 | A | 81.3 | 0.5 | 46 54 0 | O 70%, Mg 16% |
| 375.8 | 26.6 | A | 96.2 | 0.6 | 62 37 1 | O 71%, Mg 19% |
| 378.7 | 26.4 | A | 89.5 | 0.5 | 54 46 0 | O 70% |
| 384.1 | 26.0 | A | 307 | 1.8 | 51 49 0 | O 67%, Mg 16% |
| 387.0 | 25.8 | A | 169 | 1.0 | 38 61 1 | O 67%, Mg 18% |
| 387.9 | 25.8 | A | 42.6 | 0.3 | 80 12 8 | O 75%; stretches Mg–O |
| 394.0 | 25.4 | A | 9.20 | 0.1 | 2 96 2 | O 72%; stretches Ga–O |
| 395.3 | 25.3 | A | 4.80 | 0.0 | 17 9 74 | O 74% |
| 398.4 | 25.1 | A | 92.4 | 0.6 | 96 1 3 | O 65%, Mg 24% |
| 402.8 | 24.8 | A | 115 | 0.7 | 37 37 26 | O 62%, Mg 29%; stretches Mg–O |
| 404.8 | 24.7 | A | 54.7 | 0.3 | 6 84 10 | O 65%, Mg 25% |
| 406.9 | 24.6 | A | 73.3 | 0.4 | 0 82 18 | O 58%, Mg 32%; stretches Mg–O |
| 410.6 | 24.4 | A | 169 | 1.0 | 96 3 2 | O 63%, Mg 26%; stretches Mg–O and Ga–O |
| 412.2 | 24.3 | A | 58.7 | 0.4 | 21 79 0 | O 64%, Mg 22%; stretches Mg–O |
| 415.8 | 24.1 | A | 139 | 0.8 | 11 89 0 | O 62%, Mg 26%; stretches Mg–O |
| 418.7 | 23.9 | A | 107 | 0.6 | 89 9 2 | O 64%, Mg 26%; stretches Mg–O |
| 421.7 | 23.7 | A | 21.8 | 0.1 | 81 11 8 | O 67%, Mg 22%; stretches Mg–O |
| 422.2 | 23.7 | A | 229 | 1.4 | 0 100 0 | O 55%, Mg 37%; stretches Mg–O |
| 422.4 | 23.7 | A | 15.3 | 0.1 | 0 100 0 | O 65%, Mg 21% |
| 428.2 | 23.4 | A | 329 | 2.0 | 93 7 0 | O 59%, Mg 35%; stretches Mg–O |
| 431.4 | 23.2 | A | 134 | 0.8 | 11 89 0 | O 67%, Mg 24%; stretches Mg–O |
| 438.5 | 22.8 | A | 90.0 | 0.5 | 6 94 1 | O 49%, Mg 46%; stretches Mg–O |
| 440.9 | 22.7 | A | 47.2 | 0.3 | 98 1 1 | Mg 50%, O 41%; stretches Mg–O |
| 446.3 | 22.4 | A | 9.59 | 0.1 | 34 59 7 | O 56%, Mg 29% |
| 448.1 | 22.3 | A | 26.7 | 0.2 | 24 34 42 | O 68%, Mg 22%; stretches Mg–O |
| 448.7 | 22.3 | A | 36.4 | 0.2 | 20 10 70 | O 65%, Mg 25%; stretches Mg–O |
| 450.2 | 22.2 | A | 9.15 | 0.1 | 30 11 58 | O 66%, Mg 24%; stretches Mg–O |
| 454.0 | 22.0 | A | 8.69 | 0.1 | 92 7 1 | O 61%, Mg 32%; stretches Mg–O |
| 455.5 | 22.0 | A | 12.2 | 0.1 | 33 29 38 | O 64%, Mg 26%; stretches Mg–O |
| 457.4 | 21.9 | A | 27.5 | 0.2 | 44 44 12 | O 70%, Mg 15%; stretches Mg–O and Ga–O |
| 458.6 | 21.8 | A | 48.5 | 0.3 | 6 11 83 | O 67%, Mg 20%; stretches Mg–O |
| 461.6 | 21.7 | A | 27.4 | 0.2 | 3 3 94 | O 69%, Mg 15%; stretches Mg–O and Ga–O |
| 463.9 | 21.6 | A | 39.9 | 0.2 | 5 7 88 | O 68%, Mg 17%; stretches Mg–O and Ga–O |
| 465.9 | 21.5 | A | 1.83 | 0.0 | 41 5 55 | O 66%, Mg 18%; stretches Mg–O |
| 468.0 | 21.4 | A | 4.53 | 0.0 | 11 88 2 | O 64%, Mg 19%; stretches Mg–O |
| 471.6 | 21.2 | A | 9.90 | 0.1 | 43 2 55 | O 57%, Mg 33%; stretches Mg–O |
| 479.6 | 20.9 | A | 11.6 | 0.1 | 0 0 100 | O 65%, B 18%, Mg 16%; stretches Mg–O |
| 501.9 | 19.9 | A | 16.8 | 0.1 | 0 0 100 | O 50%, Mg 26%, B 21%; stretches Mg–O |
| 507.4 | 19.7 | A | 6.63 | 0.0 | 59 40 0 | Mg 68%, O 28%; stretches Mg–O |
| 508.3 | 19.7 | A | 0.668 | 0.0 | 1 87 12 | Mg 71%, O 27%; stretches Mg–O |
| 510.9 | 19.6 | A | 0.834 | 0.0 | 23 2 76 | O 62%, B 24% |
| 628.1 | 15.9 | A | 0.590 | 0.0 | 25 61 14 | O 92%; bends BO₃ groups |
| 632.3 | 15.8 | A | 0.982 | 0.0 | 48 23 30 | O 92%; bends BO₃ groups |
| 637.2 | 15.7 | A | 0.395 | 0.0 | 8 51 41 | O 91%; bends BO₃ groups |
| 641.3 | 15.6 | A | 1.38 | 0.0 | 30 10 60 | O 92%; bends BO₃ groups |
| 645.4 | 15.5 | A | 1.17 | 0.0 | 56 43 2 | O 91%; bends BO₃ groups |
| 647.1 | 15.5 | A | 0.366 | 0.0 | 52 2 45 | O 92%; bends BO₃ groups |
| 649.8 | 15.4 | A | 1.40 | 0.0 | 37 54 10 | O 91%; bends BO₃ groups |
| 651.4 | 15.4 | A | 3.76 | 0.0 | 53 0 47 | O 91%; bends BO₃ groups |
| 654.0 | 15.3 | A | 4.74 | 0.0 | 41 38 21 | O 91%; bends BO₃ groups |
| 658.9 | 15.2 | A | 2.13 | 0.0 | 24 45 30 | O 90%; bends BO₃ groups |
| 662.4 | 15.1 | A | 6.51 | 0.0 | 28 69 3 | O 91%; bends BO₃ groups |
| 663.7 | 15.1 | A | 4.09 | 0.0 | 71 29 0 | O 91%; bends BO₃ groups |
| 664.5 | 15.0 | A | 2.35 | 0.0 | 57 37 6 | O 90%; bends BO₃ groups |
| 666.6 | 15.0 | A | 2.77 | 0.0 | 5 31 63 | O 91%; bends BO₃ groups |
| 668.3 | 15.0 | A | 10.2 | 0.1 | 36 58 6 | O 90%; bends BO₃ groups |
| 669.6 | 14.9 | A | 21.2 | 0.1 | 5 94 1 | O 91%; bends BO₃ groups |
| 671.7 | 14.9 | A | 3.47 | 0.0 | 13 81 6 | O 91%; bends BO₃ groups |
| 672.8 | 14.9 | A | 40.3 | 0.2 | 51 39 10 | O 90%; bends BO₃ groups |
| 673.1 | 14.9 | A | 10.1 | 0.1 | 7 82 12 | O 91%; bends BO₃ groups |
| 675.6 | 14.8 | A | 18.7 | 0.1 | 97 0 3 | O 91%; bends BO₃ groups |
| 677.4 | 14.8 | A | 17.6 | 0.1 | 20 9 71 | O 89%; bends BO₃ groups |
| 680.7 | 14.7 | A | 11.7 | 0.1 | 75 11 13 | O 91%; bends BO₃ groups |
| 689.1 | 14.5 | A | 143 | 0.9 | 54 46 1 | O 90%; bends BO₃ groups |
| 692.4 | 14.4 | A | 120 | 0.7 | 44 56 0 | O 91%; bends BO₃ groups |
| 700.7 | 14.3 | A | 1357 | 8.2 | 0 0 100 | B 72%, O 28%; bends BO₃ groups |
| 706.3 | 14.2 | A | 2.25 | 0.0 | 18 79 3 | B 68%, O 31%; bends BO₃ groups |
| 706.6 | 14.2 | A | 0.436 | 0.0 | 0 5 95 | B 68%, O 31%; bends BO₃ groups |
| 727.2 | 13.8 | A | 1.17 | 0.0 | 72 28 0 | B 67%, O 33%; bends BO₃ groups |
| 728.7 | 13.7 | A | 1.08 | 0.0 | 12 86 1 | B 68%, O 31%; bends BO₃ groups |
| 736.5 | 13.6 | A | 1.23 | 0.0 | 33 54 13 | B 67%, O 32%; bends BO₃ groups |
| 737.6 | 13.6 | A | 0.988 | 0.0 | 70 25 6 | B 69%, O 31%; bends BO₃ groups |
| 756.1 | 13.2 | A | 1.32 | 0.0 | 0 0 100 | B 59%, O 40%; bends BO₃ groups |
| 784.2 | 12.8 | A | 0.283 | 0.0 | 0 1 99 | B 54%, O 41%; bends BO₃ groups |
| 785.4 | 12.7 | A | 0.0265 | 0.0 | 73 27 0 | B 74%, O 26%; bends BO₃ groups |
| 785.8 | 12.7 | A | 1.57 | 0.0 | 79 21 0 | B 74%, O 26%; bends BO₃ groups |
| 810.8 | 12.3 | A | 0.0896 | 0.0 | 0 0 100 | B 65%, O 33%; bends BO₃ groups |
| 918.0 | 10.9 | A | 2.66 | 0.0 | 73 1 27 | O 97%; stretches B–O symmetrically |
| 919.1 | 10.9 | A | 10.6 | 0.1 | 52 46 2 | O 97%; stretches B–O symmetrically |
| 921.2 | 10.9 | A | 13.9 | 0.1 | 0 1 98 | O 97%; stretches B–O symmetrically |
| 932.9 | 10.7 | A | 0.529 | 0.0 | 39 1 59 | O 99%; stretches B–O symmetrically |
| 934.8 | 10.7 | A | 15.3 | 0.1 | 63 23 14 | O 97%; stretches B–O symmetrically |
| 935.7 | 10.7 | A | 8.07 | 0.0 | 56 8 35 | O 97%; stretches B–O symmetrically |
| 936.2 | 10.7 | A | 4.44 | 0.0 | 10 84 6 | O 96%; stretches B–O symmetrically |
| 941.8 | 10.6 | A | 5.96 | 0.0 | 81 14 5 | O 98%; stretches B–O symmetrically |
| 945.1 | 10.6 | A | 3.72 | 0.0 | 14 86 0 | O 98%; stretches B–O symmetrically |
| 946.8 | 10.6 | A | 6.33 | 0.0 | 8 91 1 | O 99%; stretches B–O symmetrically |
| 947.5 | 10.6 | A | 3.95 | 0.0 | 40 60 1 | O 98%; stretches B–O symmetrically |
| 957.6 | 10.4 | A | 6.63 | 0.0 | 78 21 2 | O 98%; stretches B–O symmetrically |
| 1167.3 | 8.6 | A | 629 | 3.8 | 43 57 0 | B 76%, O 24%; stretches B–O out of phase |
| 1171.6 | 8.5 | A | 640 | 3.9 | 54 46 0 | B 75%, O 24%; stretches B–O out of phase |
| 1189.8 | 8.4 | A | 511 | 3.1 | 18 82 0 | B 74%, O 26%; stretches B–O out of phase |
| 1194.0 | 8.4 | A | 686 | 4.1 | 92 7 0 | B 74%, O 26%; stretches B–O out of phase |
| 1206.2 | 8.3 | A | 509 | 3.1 | 32 68 0 | B 74%, O 25%; stretches B–O out of phase |
| 1215.2 | 8.2 | A | 1573 | 9.5 | 80 20 0 | B 74%, O 26%; stretches B–O out of phase |
| 1216.4 | 8.2 | A | 352 | 2.1 | 3 97 0 | B 73%, O 27%; stretches B–O out of phase |
| 1225.9 | 8.2 | A | 1326 | 8.0 | 6 93 0 | B 73%, O 27%; stretches B–O out of phase |
| 1227.9 | 8.1 | A | 553 | 3.3 | 80 18 1 | B 73%, O 27%; stretches B–O out of phase |
| 1234.3 | 8.1 | A | 178 | 1.1 | 6 91 3 | B 73%, O 27%; stretches B–O out of phase |
| 1262.1 | 7.9 | A | 310 | 1.9 | 1 99 0 | B 73%, O 26%; stretches B–O out of phase |
| 1267.4 | 7.9 | A | 63.7 | 0.4 | 21 68 11 | B 73%, O 27%; stretches B–O out of phase |
| 1272.2 | 7.9 | A | 494 | 3.0 | 86 14 0 | B 73%, O 26%; stretches B–O out of phase |
| 1279.0 | 7.8 | A | 480 | 2.9 | 54 46 0 | B 74%, O 26%; stretches B–O out of phase |
| 1303.1 | 7.7 | A | 606 | 3.7 | 92 8 0 | B 73%, O 27%; stretches B–O out of phase |
| 1306.7 | 7.7 | A | 7.04 | 0.0 | 27 35 38 | B 72%, O 27%; stretches B–O out of phase |
| 1311.9 | 7.6 | A | 118 | 0.7 | 25 74 0 | B 73%, O 26%; stretches B–O out of phase |
| 1312.2 | 7.6 | A | 54.7 | 0.3 | 88 10 2 | B 73%, O 26%; stretches B–O out of phase |
| 1320.4 | 7.6 | A | 96.7 | 0.6 | 82 7 11 | B 73%, O 26%; stretches B–O out of phase |
| 1328.1 | 7.5 | A | 1.31 | 0.0 | 28 26 46 | B 73%, O 26%; stretches B–O out of phase |
| 1360.0 | 7.4 | A | 12.0 | 0.1 | 9 86 4 | B 73%, O 27%; stretches B–O out of phase |
| 1364.0 | 7.3 | A | 21.1 | 0.1 | 2 98 0 | B 73%, O 27%; stretches B–O out of phase |
| 1368.1 | 7.3 | A | 65.1 | 0.4 | 2 98 0 | B 73%, O 27%; stretches B–O out of phase |
| 1375.6 | 7.3 | A | 241 | 1.4 | 6 94 0 | B 73%, O 27%; stretches B–O out of phase |

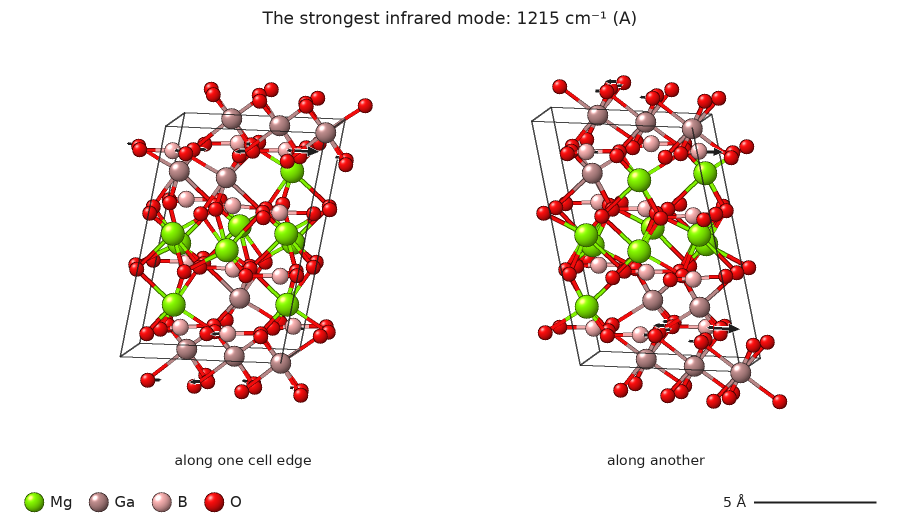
The strongest infrared mode of polymorph F2 of Mg3Ga2B4O12, at 1215 cm⁻¹ (A). Its kinetic energy and motion: B 74%, O 26%; stretches B–O out of phase. The arrows give the atoms' displacements, much enlarged and seen along two edges of the cell. Those under 15% of the largest are left out.

## The spectrum

A line's oscillator tensor is S(αβ) = 4π(e²/4πε₀) p(α) p(β)/V, with e²/4πε₀ = 14.400 eV Å and V = 552.87 Å³, times 521.47² to put it in cm⁻². With ε∞, from the permittivity's run, in the last row:

| cm⁻¹ | S xx | yy | zz | yz | xz | xy |
| --- | --- | --- | --- | --- | --- | --- |
| 127.3 | 3198 | 78 | 6 | -22 | -143 | 498 |
| 127.7 | 88 | 3138 | 3 | -92 | 15 | -525 |
| 141.6 | 0 | 96 | 4 | -19 | 1 | -6 |
| 144.0 | 99 | 7 | 4 | -5 | -19 | 26 |
| 160.5 | 339 | 226 | 293 | -257 | 315 | -277 |
| 161.6 | 48 | 37 | 764 | -167 | 192 | -42 |
| 165.0 | 41 | 519 | 364 | -435 | -122 | 146 |
| 167.5 | 378 | 0 | 2291 | -19 | 930 | -8 |
| 171.2 | 0 | 414 | 238 | -314 | -5 | 7 |
| 173.0 | 225 | 1 | 335 | -20 | 275 | -16 |
| 176.6 | 1013 | 17 | 968 | 129 | 990 | 132 |
| 182.3 | 4 | 9 | 3142 | 164 | -109 | -6 |
| 186.2 | 141 | 43 | 631 | -165 | -298 | 78 |
| 186.8 | 258 | 3 | 19 | -7 | 70 | -26 |
| 188.9 | 4 | 62 | 5842 | 604 | 156 | 16 |
| 203.8 | 410 | 674 | 11 | -87 | -68 | 526 |
| 208.0 | 958 | 6 | 12 | -9 | -109 | 76 |
| 209.8 | 188 | 1588 | 921 | -1209 | 416 | -546 |
| 213.3 | 666 | 521 | 5847 | 1745 | -1974 | -589 |
| 218.8 | 5 | 581 | 3002 | -1321 | -125 | 55 |
| 223.3 | 238 | 247 | 110 | 165 | 162 | 242 |
| 226.7 | 1103 | 160 | 847 | -368 | -967 | 420 |
| 229.4 | 239 | 1287 | 19342 | 4990 | -2152 | -555 |
| 232.3 | 9 | 147 | 0 | 0 | 0 | -36 |
| 232.6 | 106 | 794 | 2972 | -1537 | 562 | -290 |
| 235.1 | 350 | 720 | 2648 | 1381 | -962 | -502 |
| 237.7 | 270 | 302 | 60 | 134 | 127 | 285 |
| 240.8 | 1230 | 668 | 12 | -88 | -120 | 906 |
| 245.4 | 640 | 3248 | 80 | 510 | -226 | -1442 |
| 247.5 | 4571 | 2872 | 6636 | -4365 | -5507 | 3623 |
| 250.9 | 2710 | 21 | 830 | 131 | -1500 | -236 |
| 252.8 | 173 | 4294 | 46227 | -14088 | 2831 | -863 |
| 256.6 | 147 | 7672 | 4624 | -5956 | -825 | 1063 |
| 257.8 | 14220 | 0 | 16149 | 69 | 15154 | 64 |
| 259.2 | 998 | 17749 | 40221 | 26719 | -6335 | -4208 |
| 263.7 | 41732 | 398 | 5849 | 1525 | -15623 | -4073 |
| 265.1 | 899 | 19286 | 8334 | -12678 | -2737 | 4163 |
| 272.9 | 24 | 10030 | 1018 | 3195 | -156 | -491 |
| 273.2 | 6663 | 36 | 92575 | -1813 | 24835 | -486 |
| 278.2 | 4796 | 1661 | 699 | -1078 | -1831 | 2822 |
| 279.2 | 3629 | 3962 | 4518 | 4231 | -4049 | -3792 |
| 283.1 | 4680 | 46 | 1962 | 300 | 3030 | 464 |
| 288.7 | 443 | 3359 | 8101 | 5216 | -1895 | -1220 |
| 290.5 | 201 | 447 | 2603 | 1078 | 723 | 300 |
| 293.8 | 5669 | 23290 | 1489 | -5888 | -2905 | 11491 |
| 299.6 | 6147 | 6588 | 1 | 66 | -64 | -6364 |
| 301.4 | 3176 | 4003 | 589 | 1536 | -1368 | -3566 |
| 302.9 | 1239 | 1092 | 397 | 659 | -702 | -1164 |
| 304.6 | 7102 | 892 | 458 | -639 | -1804 | 2517 |
| 305.4 | 147 | 165 | 478 | -281 | 265 | -156 |
| 307.3 | 647 | 14 | 0 | -2 | -11 | 96 |
| 309.1 | 4667 | 3634 | 12 | 211 | 239 | 4118 |
| 318.7 | 2448 | 1516 | 50 | 275 | -350 | -1927 |
| 319.9 | 361 | 8613 | 7 | 248 | 51 | 1764 |
| 324.6 | 3394 | 847 | 45 | 195 | -391 | -1696 |
| 324.7 | 1893 | 3615 | 52 | -435 | 315 | -2616 |
| 330.0 | 3455 | 6593 | 616 | -2015 | -1458 | 4772 |
| 333.2 | 436 | 460 | 24 | -106 | -103 | 448 |
| 333.7 | 3 | 545 | 94 | 227 | -18 | -43 |
| 336.3 | 4636 | 1089 | 322 | 592 | 1222 | 2247 |
| 336.9 | 7823 | 487 | 1869 | 954 | 3823 | 1951 |
| 338.4 | 95 | 8216 | 122 | -999 | -107 | 884 |
| 340.6 | 112 | 238 | 49 | -108 | -74 | 164 |
| 341.9 | 6572 | 4605 | 1278 | 2426 | -2898 | -5501 |
| 346.3 | 146 | 1800 | 1121 | -1420 | -405 | 513 |
| 352.9 | 1014 | 113 | 3416 | 621 | -1861 | -338 |
| 354.7 | 1066 | 15 | 2311 | -187 | 1570 | -127 |
| 360.7 | 743 | 1205 | 448 | -734 | -577 | 946 |
| 361.5 | 1404 | 1146 | 11 | 114 | -126 | -1269 |
| 364.6 | 685 | 3913 | 119 | -683 | 286 | -1637 |
| 366.4 | 1396 | 3132 | 578 | -1346 | -899 | 2091 |
| 367.9 | 3205 | 1554 | 2652 | -2030 | -2916 | 2232 |
| 369.9 | 4668 | 1527 | 527 | 897 | 1568 | 2670 |
| 371.6 | 10251 | 11921 | 84 | 1001 | 928 | 11054 |
| 375.8 | 16220 | 9775 | 340 | 1823 | 2348 | 12592 |
| 378.7 | 13208 | 11181 | 114 | -1129 | 1227 | -12152 |
| 384.1 | 42811 | 40933 | 332 | -3687 | 3771 | -41861 |
| 387.0 | 17674 | 28446 | 295 | -2898 | -2284 | 22422 |
| 387.9 | 9380 | 1388 | 890 | 1111 | 2889 | 3608 |
| 394.0 | 63 | 2411 | 45 | 331 | 53 | 388 |
| 395.3 | 224 | 122 | 969 | 344 | -466 | -165 |
| 398.4 | 24303 | 278 | 716 | 446 | 4172 | 2597 |
| 402.8 | 11659 | 11552 | 8242 | 9758 | -9803 | -11605 |
| 404.8 | 939 | 12605 | 1430 | 4245 | -1159 | -3441 |
| 406.9 | 27 | 16378 | 3673 | -7757 | 312 | -659 |
| 410.6 | 44363 | 1271 | 739 | 969 | 5725 | 7510 |
| 412.2 | 3408 | 12629 | 43 | 735 | 382 | 6561 |
| 415.8 | 4009 | 34147 | 2 | -288 | -99 | 11700 |
| 418.7 | 26141 | 2568 | 524 | -1160 | 3700 | -8194 |
| 421.7 | 4819 | 683 | 466 | -564 | -1499 | 1814 |
| 422.2 | 24 | 62808 | 7 | -658 | -13 | 1238 |
| 422.4 | 4 | 4187 | 5 | 149 | -5 | -134 |
| 428.2 | 84040 | 5918 | 209 | 1112 | -4190 | -22301 |
| 431.4 | 4094 | 32573 | 6 | -458 | -162 | 11548 |
| 438.5 | 1434 | 23077 | 133 | -1750 | 436 | -5753 |
| 440.9 | 12632 | 136 | 148 | -141 | -1365 | 1308 |
| 446.3 | 891 | 1555 | 180 | 530 | -401 | -1177 |
| 448.1 | 1773 | 2484 | 3047 | -2751 | -2324 | 2099 |
| 448.7 | 1946 | 999 | 7021 | 2648 | 3696 | 1394 |
| 450.2 | 764 | 277 | 1464 | 637 | 1058 | 460 |
| 454.0 | 2188 | 175 | 18 | -56 | -199 | 618 |
| 455.5 | 1115 | 961 | 1257 | 1099 | -1184 | -1035 |
| 457.4 | 3311 | 3341 | 882 | -1717 | -1709 | 3326 |
| 458.6 | 787 | 1480 | 11004 | -4035 | 2942 | -1079 |
| 461.6 | 195 | 248 | 7054 | 1322 | -1172 | -220 |
| 463.9 | 516 | 800 | 9612 | 2773 | 2228 | 643 |
| 465.9 | 204 | 23 | 273 | 79 | -236 | -68 |
| 468.0 | 132 | 1091 | 19 | 145 | -51 | -379 |
| 471.6 | 1167 | 42 | 1502 | -251 | -1324 | 221 |
| 479.6 | 1 | 1 | 3188 | -62 | 47 | -1 |
| 501.9 | 12 | 1 | 4595 | -63 | 233 | -3 |
| 507.4 | 1076 | 734 | 5 | -62 | 75 | -889 |
| 508.3 | 2 | 159 | 22 | 59 | -7 | -18 |
| 510.9 | 52 | 3 | 173 | 24 | -95 | -13 |
| 628.1 | 40 | 99 | 23 | 47 | -30 | -63 |
| 632.3 | 128 | 61 | 80 | -70 | -101 | 88 |
| 637.2 | 9 | 55 | 44 | -50 | -19 | 22 |
| 641.3 | 114 | 37 | 228 | 91 | -161 | -64 |
| 645.4 | 180 | 137 | 5 | -26 | -30 | 157 |
| 647.1 | 52 | 2 | 46 | -10 | 49 | -11 |
| 649.8 | 141 | 207 | 37 | 88 | -72 | -171 |
| 651.4 | 548 | 0 | 483 | 11 | 514 | 12 |
| 654.0 | 537 | 494 | 267 | -363 | -379 | 515 |
| 658.9 | 142 | 264 | 178 | 217 | 159 | 194 |
| 662.4 | 497 | 1229 | 56 | -261 | 166 | -782 |
| 663.7 | 796 | 325 | 0 | 9 | 14 | 509 |
| 664.5 | 366 | 241 | 38 | -95 | -117 | 297 |
| 666.6 | 42 | 238 | 478 | -338 | 141 | -100 |
| 668.3 | 1003 | 1619 | 168 | 521 | -410 | -1274 |
| 669.6 | 310 | 5472 | 36 | -442 | -105 | 1303 |
| 671.7 | 123 | 769 | 58 | -211 | -85 | 308 |
| 672.8 | 5672 | 4287 | 1073 | 2145 | -2467 | -4931 |
| 673.1 | 179 | 2246 | 329 | -859 | 243 | -634 |
| 675.6 | 4940 | 21 | 151 | -57 | 863 | -325 |
| 677.4 | 951 | 434 | 3434 | 1221 | 1807 | 643 |
| 680.7 | 2418 | 367 | 428 | 396 | 1017 | 942 |
| 689.1 | 20971 | 17883 | 312 | -2362 | -2558 | 19366 |
| 692.4 | 14358 | 18475 | 15 | 523 | -461 | -16287 |
| 700.7 | 15 | 0 | 371662 | -205 | 2380 | -1 |
| 706.3 | 114 | 484 | 18 | 93 | 45 | 235 |
| 706.6 | 0 | 6 | 113 | -25 | 5 | -1 |
| 727.2 | 231 | 90 | 0 | -2 | -3 | 144 |
| 728.7 | 36 | 255 | 4 | 34 | -13 | -96 |
| 736.5 | 111 | 183 | 43 | 88 | -69 | -143 |
| 737.6 | 189 | 66 | 15 | -32 | -54 | 112 |
| 756.1 | 0 | 0 | 360 | 4 | 8 | 0 |
| 784.2 | 0 | 1 | 77 | -7 | -4 | 0 |
| 785.4 | 5 | 2 | 0 | 0 | 0 | 3 |
| 785.8 | 341 | 90 | 0 | -2 | -5 | 175 |
| 810.8 | 0 | 0 | 25 | 0 | 0 | 0 |
| 918.0 | 532 | 4 | 194 | -28 | -321 | 47 |
| 919.1 | 1520 | 1332 | 48 | -252 | 269 | -1423 |
| 921.2 | 15 | 56 | 3746 | 459 | 233 | 29 |
| 932.9 | 57 | 2 | 86 | 12 | -70 | -10 |
| 934.8 | 2646 | 960 | 589 | 751 | 1248 | 1593 |
| 935.7 | 1248 | 187 | 777 | -381 | -985 | 483 |
| 936.2 | 116 | 1022 | 77 | -280 | 94 | -344 |
| 941.8 | 1321 | 228 | 84 | -139 | -334 | 549 |
| 945.1 | 139 | 880 | 1 | 22 | -9 | -350 |
| 946.8 | 144 | 1573 | 17 | -162 | 49 | -476 |
| 947.5 | 429 | 645 | 7 | 65 | -53 | -526 |
| 957.6 | 1413 | 373 | 29 | 104 | 202 | 726 |
| 1167.3 | 73764 | 98528 | 54 | 2306 | -1996 | -85252 |
| 1171.6 | 94470 | 80631 | 108 | -2957 | -3200 | 87277 |
| 1189.8 | 25591 | 114410 | 76 | -2943 | -1392 | 54110 |
| 1194.0 | 173829 | 13985 | 122 | 1306 | -4606 | -49305 |
| 1206.2 | 44429 | 94980 | 2 | -444 | 304 | -64960 |
| 1215.2 | 343690 | 86954 | 76 | 2569 | 5107 | 172873 |
| 1216.4 | 2752 | 93548 | 9 | -916 | 157 | -16045 |
| 1225.9 | 23355 | 338982 | 809 | 16561 | -4347 | -88977 |
| 1227.9 | 121756 | 27757 | 2047 | -7538 | 15788 | -58134 |
| 1234.3 | 2850 | 44363 | 1564 | -8330 | -2112 | 11245 |
| 1262.1 | 455 | 84430 | 0 | 25 | 2 | 6201 |
| 1267.4 | 3662 | 11850 | 1931 | -4783 | 2659 | -6587 |
| 1272.2 | 116385 | 18787 | 23 | 652 | -1623 | -46760 |
| 1279.0 | 70443 | 60786 | 221 | 3663 | 3943 | 65437 |
| 1303.1 | 152729 | 13368 | 15 | 441 | 1492 | 45186 |
| 1306.7 | 514 | 674 | 739 | 706 | 617 | 589 |
| 1311.9 | 8216 | 24070 | 157 | 1945 | -1136 | -14063 |
| 1312.2 | 13214 | 1492 | 273 | 638 | -1898 | -4440 |
| 1320.4 | 21675 | 1777 | 3032 | -2321 | -8106 | 6206 |
| 1328.1 | 102 | 93 | 163 | 123 | -129 | -97 |
| 1360.0 | 304 | 2840 | 140 | -632 | 206 | -929 |
| 1364.0 | 109 | 5664 | 5 | -170 | 23 | -784 |
| 1368.1 | 294 | 17532 | 8 | -370 | -48 | 2269 |
| 1375.6 | 4173 | 61718 | 11 | 808 | -210 | -16049 |
| ε∞ | 3.204 | 3.204 | 2.924 | 0.001 | 0.000 | 0.000 |

Each line is a damped oscillator, which adds S/(ω₀² − ω² − iγω) to ε∞. A harmonic calculation gives no γ, so for drawing and tabulating the curves it is set to 3 cm⁻¹ plus 2% of ω₀, which is a setting and not a result. The peaks' heights rest on that, and their areas don't. With the complex index N = √ε, the reflectivity at normal incidence is |(N − 1)/(N + 1)|² and the absorption coefficient is 4πω Im N, with ω in cm⁻¹. Where a line is strong enough for its longitudinal frequency to lie well above it compared with the damping, the real part of the permittivity along its polarisation is negative over much of the range between the two, so light of that polarisation is strongly reflected there (a reststrahlen band), with a peak reflectivity that depends on the assumed damping. The permittivity has off-diagonal entries, which mix the polarisations, so these curves from its diagonal are approximate.

| cm⁻¹ | ε xx (real, imaginary) | ε yy (real, imaginary) | ε zz (real, imaginary) | Reflectivity along x, y, z (%) | Mean absorption (cm⁻¹) |
| --- | --- | --- | --- | --- | --- |
| 15 | 8.65, 0.01 | 8.64, 0.01 | 8.86, 0.01 | 24.3 24.2 24.7 | 0.261 |
| 30 | 8.69, 0.01 | 8.68, 0.01 | 8.91, 0.02 | 24.4 24.3 24.8 | 1.07 |
| 45 | 8.76, 0.02 | 8.74, 0.02 | 9.01, 0.03 | 24.5 24.5 25.0 | 2.50 |
| 60 | 8.86, 0.03 | 8.84, 0.03 | 9.16, 0.05 | 24.7 24.7 25.3 | 4.73 |
| 75 | 9.01, 0.05 | 8.99, 0.05 | 9.36, 0.06 | 25.0 25.0 25.7 | 8.11 |
| 90 | 9.24, 0.07 | 9.21, 0.07 | 9.63, 0.08 | 25.5 25.4 26.3 | 13.6 |
| 105 | 9.63, 0.13 | 9.59, 0.12 | 9.99, 0.11 | 26.3 26.2 27.0 | 25.6 |
| 120 | 10.83, 0.67 | 10.71, 0.60 | 10.49, 0.15 | 28.6 28.3 27.9 | 109 |
| 135 | 8.11, 0.64 | 8.06, 0.68 | 11.20, 0.23 | 23.2 23.1 29.2 | 151 |
| 150 | 9.40, 0.26 | 9.35, 0.24 | 12.43, 0.45 | 25.8 25.7 31.2 | 91.2 |
| 165 | 10.05, 0.66 | 9.80, 0.84 | 13.82, 2.75 | 27.1 26.7 33.8 | 419 |
| 180 | 9.83, 0.76 | 10.20, 0.32 | 14.55, 3.57 | 26.7 27.4 35.1 | 479 |
| 195 | 10.93, 0.45 | 11.28, 0.43 | 11.80, 2.18 | 28.7 29.3 30.7 | 366 |
| 210 | 11.65, 1.36 | 11.97, 1.83 | 18.05, 4.38 | 30.1 30.8 39.2 | 858 |
| 225 | 13.36, 1.53 | 13.39, 1.54 | 21.72, 8.15 | 32.7 32.8 43.7 | 1206 |
| 240 | 16.26, 2.94 | 15.77, 3.10 | 20.13, 7.51 | 36.8 36.3 42.3 | 1583 |
| 255 | 20.22, 10.43 | 18.11, 11.49 | 17.51, 38.50 | 43.9 43.2 59.7 | 6342 |
| 270 | 2.14, 10.04 | 5.73, 9.37 | 7.25, 33.65 | 38.7 34.9 59.0 | 8281 |
| 285 | 4.44, 5.33 | 9.20, 5.40 | -16.35, 9.97 | 24.9 29.9 79.0 | 7388 |
| 300 | 7.49, 7.31 | 3.92, 8.81 | -9.38, 3.06 | 31.3 34.3 83.3 | 7559 |
| 315 | 6.34, 3.47 | 7.36, 4.30 | -4.56, 1.21 | 22.5 25.6 82.1 | 4730 |
| 330 | 8.86, 4.75 | 7.21, 5.57 | -1.48, 1.25 | 28.5 27.8 50.9 | 4225 |
| 345 | 7.26, 4.11 | 6.63, 4.22 | -0.35, 1.70 | 25.2 24.4 24.4 | 3675 |
| 360 | 13.22, 4.42 | 12.68, 4.52 | -0.21, 1.54 | 33.9 33.3 21.9 | 3263 |
| 375 | 14.86, 14.22 | 13.90, 12.22 | 0.50, 1.05 | 43.9 41.6 8.5 | 5942 |
| 390 | 1.50, 15.05 | 0.82, 14.00 | 1.97, 1.22 | 47.3 46.8 6.2 | 9144 |
| 405 | 5.43, 13.85 | 7.91, 14.88 | 1.19, 3.21 | 42.7 43.4 18.6 | 9066 |
| 420 | 0.60, 16.86 | 0.63, 22.45 | 1.47, 0.99 | 50.3 55.1 4.2 | 11512 |
| 435 | -11.98, 11.24 | -10.01, 12.52 | 3.10, 0.98 | 70.8 66.2 8.8 | 13945 |
| 450 | -7.48, 4.37 | -7.89, 4.17 | 3.54, 3.71 | 72.5 74.7 19.1 | 12499 |
| 465 | -4.99, 1.86 | -5.03, 1.91 | -0.37, 4.31 | 77.1 76.8 30.9 | 11854 |
| 480 | -2.80, 0.81 | -2.79, 0.77 | 0.29, 1.39 | 78.3 79.0 13.3 | 8296 |
| 495 | -1.28, 0.49 | -1.29, 0.48 | 1.43, 0.75 | 69.3 70.1 2.9 | 5410 |
| 510 | -0.42, 0.47 | -0.41, 0.44 | 1.46, 0.55 | 43.5 44.4 2.0 | 3544 |
| 525 | 0.29, 0.26 | 0.31, 0.26 | 2.11, 0.25 | 8.7 8.1 3.6 | 1165 |
| 540 | 0.88, 0.20 | 0.89, 0.20 | 2.60, 0.19 | 0.4 0.4 5.6 | 625 |
| 555 | 1.34, 0.17 | 1.35, 0.17 | 3.02, 0.19 | 0.7 0.7 7.3 | 467 |
| 570 | 1.74, 0.15 | 1.75, 0.15 | 3.43, 0.20 | 2.0 2.0 9.0 | 402 |
| 585 | 2.09, 0.14 | 2.10, 0.14 | 3.85, 0.22 | 3.4 3.4 10.6 | 383 |
| 600 | 2.42, 0.15 | 2.43, 0.15 | 4.33, 0.27 | 4.8 4.8 12.4 | 400 |
| 615 | 2.75, 0.16 | 2.76, 0.17 | 4.92, 0.36 | 6.2 6.2 14.4 | 465 |
| 630 | 3.11, 0.23 | 3.12, 0.23 | 5.69, 0.52 | 7.7 7.8 16.9 | 635 |
| 645 | 3.54, 0.41 | 3.58, 0.39 | 6.76, 0.85 | 9.5 9.7 20.0 | 1015 |
| 660 | 4.04, 0.86 | 4.15, 1.01 | 8.43, 1.54 | 11.9 12.4 24.3 | 1999 |
| 675 | 3.94, 2.09 | 3.56, 1.96 | 11.39, 3.61 | 14.3 12.9 30.9 | 4358 |
| 690 | 2.40, 3.36 | 2.60, 3.33 | 17.06, 12.34 | 17.4 17.1 43.3 | 9376 |
| 705 | 1.36, 0.95 | 1.35, 1.01 | -10.62, 24.81 | 3.9 4.3 66.1 | 15158 |
| 720 | 2.11, 0.36 | 2.09, 0.37 | -9.38, 5.10 | 3.7 3.6 75.8 | 10305 |
| 735 | 2.51, 0.23 | 2.49, 0.23 | -5.09, 1.84 | 5.2 5.1 77.7 | 7497 |
| 750 | 2.78, 0.15 | 2.76, 0.15 | -2.97, 0.94 | 6.3 6.2 76.8 | 5757 |
| 765 | 3.00, 0.12 | 2.99, 0.11 | -1.77, 0.57 | 7.2 7.1 74.3 | 4532 |
| 780 | 3.19, 0.11 | 3.17, 0.10 | -0.98, 0.38 | 8.0 7.9 69.0 | 3482 |
| 795 | 3.32, 0.10 | 3.32, 0.09 | -0.42, 0.27 | 8.5 8.5 58.0 | 2431 |
| 810 | 3.46, 0.09 | 3.46, 0.08 | 0.00, 0.20 | 9.1 9.0 30.9 | 1245 |
| 825 | 3.60, 0.08 | 3.59, 0.08 | 0.32, 0.16 | 9.6 9.6 7.6 | 623 |
| 840 | 3.73, 0.08 | 3.72, 0.08 | 0.58, 0.13 | 10.1 10.1 1.9 | 448 |
| 855 | 3.86, 0.09 | 3.84, 0.08 | 0.80, 0.11 | 10.6 10.5 0.4 | 375 |
| 870 | 3.99, 0.09 | 3.97, 0.09 | 0.99, 0.10 | 11.1 11.0 0.1 | 345 |
| 885 | 4.13, 0.11 | 4.10, 0.10 | 1.16, 0.09 | 11.6 11.5 0.2 | 349 |
| 900 | 4.28, 0.14 | 4.25, 0.12 | 1.32, 0.11 | 12.2 12.0 0.5 | 423 |
| 915 | 4.43, 0.25 | 4.39, 0.20 | 1.45, 0.23 | 12.7 12.6 1.1 | 767 |
| 930 | 4.49, 0.36 | 4.49, 0.27 | 1.36, 0.23 | 13.0 12.9 0.8 | 970 |
| 945 | 4.41, 0.35 | 4.48, 0.34 | 1.41, 0.12 | 12.7 12.9 0.8 | 861 |
| 960 | 4.51, 0.25 | 4.54, 0.22 | 1.52, 0.07 | 13.0 13.1 1.1 | 558 |
| 975 | 4.70, 0.18 | 4.73, 0.17 | 1.61, 0.05 | 13.6 13.7 1.4 | 406 |
| 990 | 4.90, 0.17 | 4.93, 0.17 | 1.69, 0.04 | 14.3 14.4 1.7 | 379 |
| 1005 | 5.11, 0.18 | 5.13, 0.18 | 1.76, 0.03 | 15.0 15.0 2.0 | 391 |
| 1020 | 5.34, 0.20 | 5.36, 0.20 | 1.82, 0.03 | 15.7 15.8 2.2 | 423 |
| 1035 | 5.59, 0.23 | 5.61, 0.23 | 1.87, 0.03 | 16.5 16.5 2.4 | 473 |
| 1050 | 5.88, 0.28 | 5.90, 0.28 | 1.92, 0.03 | 17.3 17.4 2.6 | 542 |
| 1065 | 6.22, 0.34 | 6.25, 0.34 | 1.97, 0.02 | 18.3 18.4 2.8 | 639 |
| 1080 | 6.64, 0.42 | 6.67, 0.42 | 2.01, 0.02 | 19.5 19.6 3.0 | 774 |
| 1095 | 7.16, 0.55 | 7.20, 0.55 | 2.06, 0.02 | 20.9 21.0 3.2 | 971 |
| 1110 | 7.85, 0.75 | 7.89, 0.76 | 2.09, 0.02 | 22.6 22.7 3.3 | 1277 |
| 1125 | 8.79, 1.11 | 8.85, 1.13 | 2.13, 0.02 | 24.8 24.9 3.5 | 1803 |
| 1140 | 10.17, 1.88 | 10.25, 1.93 | 2.17, 0.02 | 27.8 28.0 3.6 | 2872 |
| 1155 | 12.04, 4.04 | 12.10, 4.24 | 2.20, 0.02 | 32.2 32.4 3.8 | 5720 |
| 1170 | 11.06, 8.30 | 10.62, 8.48 | 2.23, 0.03 | 35.5 35.4 3.9 | 11781 |
| 1185 | 10.28, 9.62 | 9.49, 9.02 | 2.27, 0.03 | 36.7 35.4 4.1 | 13556 |
| 1200 | 7.67, 12.88 | 8.97, 11.10 | 2.31, 0.05 | 40.7 38.3 4.2 | 17873 |
| 1215 | 2.33, 16.37 | 6.17, 16.26 | 2.35, 0.08 | 48.1 45.6 4.4 | 25753 |
| 1230 | -4.18, 10.99 | -3.94, 15.85 | 2.31, 0.15 | 53.2 55.4 4.3 | 31193 |
| 1245 | -2.70, 5.51 | -5.10, 7.75 | 2.28, 0.09 | 46.3 56.1 4.1 | 25101 |
| 1260 | 0.28, 5.14 | -3.01, 6.34 | 2.32, 0.08 | 30.2 47.8 4.3 | 20203 |
| 1275 | -0.50, 7.12 | -3.57, 5.31 | 2.31, 0.08 | 38.1 51.3 4.3 | 22498 |
| 1290 | -1.45, 5.78 | -3.38, 3.26 | 2.34, 0.06 | 39.7 55.6 4.4 | 21358 |
| 1305 | -2.78, 6.20 | -2.30, 2.43 | 2.37, 0.09 | 46.7 50.1 4.5 | 21305 |
| 1320 | -3.92, 3.59 | -1.87, 1.74 | 2.34, 0.12 | 58.2 50.5 4.4 | 20319 |
| 1335 | -3.04, 1.74 | -0.98, 1.18 | 2.32, 0.06 | 64.7 41.3 4.3 | 16493 |
| 1350 | -2.00, 1.00 | -0.10, 1.26 | 2.35, 0.03 | 64.9 19.5 4.4 | 12950 |
| 1365 | -1.26, 0.72 | 0.18, 2.01 | 2.37, 0.02 | 59.7 18.0 4.5 | 12188 |
| 1380 | -0.79, 0.56 | -0.87, 2.03 | 2.39, 0.02 | 53.5 32.5 4.6 | 12639 |
| 1395 | -0.40, 0.39 | -0.84, 0.96 | 2.41, 0.01 | 46.4 41.8 4.7 | 10064 |
| 1410 | -0.05, 0.30 | -0.35, 0.52 | 2.43, 0.01 | 29.4 36.9 4.8 | 6634 |
| 1425 | 0.23, 0.24 | 0.04, 0.35 | 2.45, 0.01 | 11.3 20.9 4.8 | 3720 |
| 1440 | 0.46, 0.20 | 0.34, 0.26 | 2.46, 0.01 | 3.9 7.2 4.9 | 2143 |
| 1455 | 0.66, 0.17 | 0.57, 0.20 | 2.47, 0.01 | 1.3 2.3 5.0 | 1452 |
| 1470 | 0.83, 0.15 | 0.77, 0.17 | 2.49, 0.01 | 0.4 0.7 5.0 | 1089 |
| 1485 | 0.98, 0.13 | 0.93, 0.14 | 2.50, 0.01 | 0.1 0.2 5.1 | 866 |
| 1500 | 1.11, 0.11 | 1.07, 0.12 | 2.51, 0.01 | 0.1 0.1 5.1 | 714 |
| 1515 | 1.23, 0.10 | 1.20, 0.11 | 2.52, 0.01 | 0.3 0.3 5.1 | 604 |
| 1530 | 1.33, 0.09 | 1.31, 0.09 | 2.53, 0.01 | 0.5 0.5 5.2 | 521 |
| 1545 | 1.42, 0.08 | 1.40, 0.08 | 2.54, 0.00 | 0.8 0.7 5.2 | 456 |
| 1560 | 1.51, 0.07 | 1.49, 0.08 | 2.55, 0.00 | 1.1 1.0 5.3 | 404 |
| 1575 | 1.59, 0.07 | 1.57, 0.07 | 2.56, 0.00 | 1.3 1.3 5.3 | 362 |
| 1590 | 1.66, 0.06 | 1.65, 0.06 | 2.56, 0.00 | 1.6 1.5 5.3 | 326 |
| 1605 | 1.72, 0.06 | 1.71, 0.06 | 2.57, 0.00 | 1.8 1.8 5.4 | 296 |
| 1620 | 1.78, 0.05 | 1.77, 0.05 | 2.58, 0.00 | 2.1 2.0 5.4 | 271 |
| 1635 | 1.84, 0.05 | 1.83, 0.05 | 2.59, 0.00 | 2.3 2.3 5.4 | 249 |
| 1650 | 1.89, 0.04 | 1.88, 0.04 | 2.59, 0.00 | 2.5 2.5 5.5 | 230 |

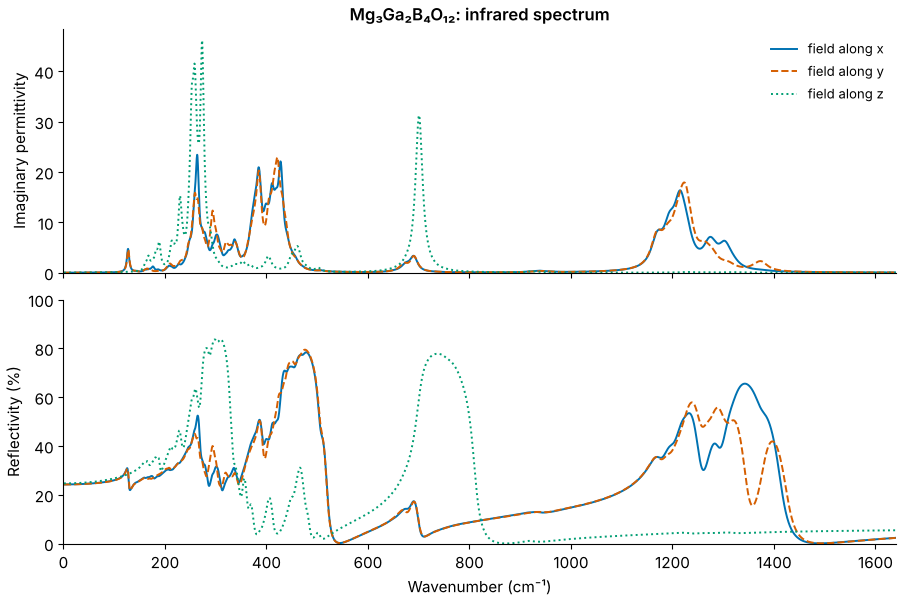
The imaginary permittivity (top) and the reflectivity at normal incidence (bottom) of polymorph F2 of Mg3Ga2B4O12, for light polarised along each Cartesian axis. Each line has an assumed width of 3 cm⁻¹ plus 2% of its frequency.

Without damping, the widest bands of negative permittivity are 1321–1374 cm⁻¹ along x; 1376–1426 cm⁻¹ along y; 701–810 cm⁻¹ along z.

## Error bars

The whole strength is 16595 ± 12 km/mol per formula unit. Worked out again, it changes by 11.1 with the Born charges raised by the program's estimate of their error. With the field's response in HSE06 instead it is 16701 km/mol per formula unit, which the error bar leaves out.

The error bars are numerical, and rounded up. They leave out the functional's own error, which is usually the larger, and all effects of temperature.

## Limits

Widths are assumed. Overtones, combinations, free carriers and the shifts that a powder's grains cause are left out.
